# The vibrations of RbVPo3

The nominal charges in RbVPo3 are Rb +1, V +5 and Po -2. These are the harmonic vibrations of its low states, in the open learned potential PET-MAD (pet-mad-s v1.6.0), an open potential that learned r²SCAN.

## S1, at 0.0 meV/atom

Harmonic phonons, in a supercell of 20 atoms: the mean frequency is 2.86 THz and the highest 8.53 THz.
At Γ, in THz: 0.00 0.00 0.00 0.84 1.05 1.06 1.12 1.30 1.34 1.54 1.55 1.71 1.83 2.01 2.06 2.14 2.27 2.30 2.36 2.49 2.53 3.10 3.31 3.42 5.91 6.21 7.02 7.10 8.39 8.47
This small supercell only interpolates most wave vectors, so imaginary modes in it are weak evidence of instability. They came out at q = (0, 0.5, 0), 0.40i THz; q = (0, 0.333, 0), 0.33i THz.
On the mesh, 0.1% of the modes came out below 0.3i THz. Imaginary modes count as real in what follows.
The zero-point energy is 17.7 meV/atom. The vibrational free energy is -82.4 meV/atom at 300 K and -505.7 at 900 K, with entropies of 6.27 and 9.53 k per atom.

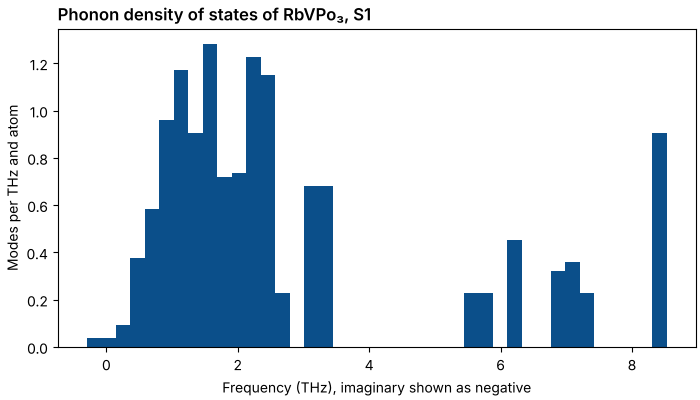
The harmonic phonon density of states of S1, from a supercell of 20 atoms in the learned potential. The mean frequency is 2.86 THz and the highest 8.53 THz.
